# The electronic properties of each polymorph of Al5N3P2O12

The nominal charges in Al5N3P2O12 are Al +3, N +5, P -3 and O -2. A search with a learned interatomic potential found its low states, of which a few were chosen to stand for the rest. The states were relaxed in DFT (VASP 6.6.1, r²SCAN+rVV10, PAW, a cutoff of 600 eV, no spin-orbit coupling and no U), keeping their symmetry. They were picked by the potential's energies, as the lowest states of the close polymorphs and of some unlike ones, so some low states are left out. The relaxations used a coarser k-mesh than the final energies and bands. A structure is given by its space group, its conventional cell in Å and degrees, and one atom of each site, with its Wyckoff position and fractional coordinates. Wave vectors and meshes refer to the primitive cell that was calculated, which isn't always the one printed. An atom's neighbours are those within 1.2 times the distance of its nearest, with each distance scaled by the two atoms' covalent radii, and any within the sum of those radii.

The states, with their space group (at a looser tolerance than in the listed structures), their energy in meV per atom above the lowest in DFT and in the learned potential, their volume in Å³/atom, and their r²SCAN+rVV10 gap in eV:
S5 (an ordered state that relaxes into another polymorph), P1: 0.0, +10.3, 12.53, 3.55 (7.28 in the hybrid)
S1 (an ordered state), P1: 0.0, 0.0, 12.53, 3.56 (7.29 in the hybrid)
S2 (an ordered state), P1: +1.5, +0.4, 12.59, 3.88 (7.62 in the hybrid)
S3 (an ordered state), P1: +5.6, +5.3, 12.72, 3.97 (7.88 in the hybrid)
S4 (an ordered state), P1: +11.3, +9.4, 12.63, 4.13 (7.78 in the hybrid)
S6 (an ordered state), P1: +12.2, +10.7, 12.60, 3.97 (7.70 in the hybrid), not fully relaxed
S7 (an ordered state), P1: +12.4, +11.5, 12.87, 4.24 (8.19 in the hybrid)
S8 (an ordered state), P1: +12.8, +11.9, 12.85, 4.21 (8.18 in the hybrid)
S11 (an ordered state), P1: +14.1, +12.7, 12.85, 4.53 (8.35 in the hybrid)
S9 (an ordered state), P1: +14.3, +12.3, 12.86, 4.60 (8.46 in the hybrid)
S15 (an ordered state), P1: +14.6, +13.2, 12.84, 4.38 (8.27 in the hybrid)
The hybrid's share of exact exchange is 1/ε∞. For S1, S2, S4, S11, S3, S6, S15, S9, S7 and S8 it was taken from another low structure's ε∞. Any other ordering takes its framework's.

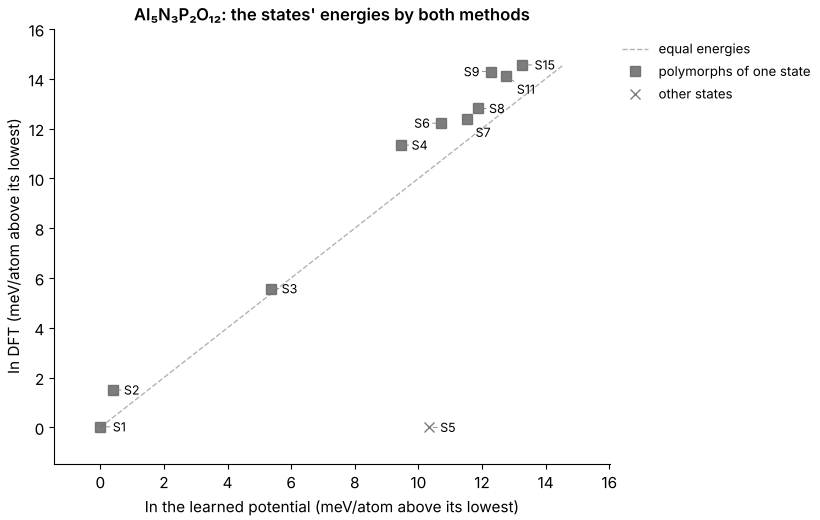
The static energies of the 11 states calculated in r²SCAN+rVV10 against the learned potential's, by polymorph. DFT puts S5 lowest, and the potential's lowest of these, S1, 0.0 meV/atom above it. After a common shift the two differ by 3.3 meV/atom, as a root mean square.

## Each polymorph's properties

The polymorphs' properties are for static structures, with no thermal expansion and no shift of the gap by vibrations.

Polymorph S1, which is taken as one ordered structure:
volume: 12.53 Å³/atom
r²SCAN+rVV10 gap: 3.562 eV
r²SCAN+rVV10 direct gap: 3.581 eV
gap in the hybrid: 7.285 eV
mean inverse hole mass: 0.06 per electron mass
mean inverse electron mass: 0.07 per electron mass

Polymorph S3, which is taken as one ordered structure:
volume: 12.72 Å³/atom
r²SCAN+rVV10 gap: 3.967 eV
r²SCAN+rVV10 direct gap: 3.976 eV
gap in the hybrid: 7.883 eV
mean inverse hole mass: 0.13 per electron mass
mean inverse electron mass: 0.05 per electron mass

Polymorph S4, which is taken as one ordered structure:
volume: 12.63 Å³/atom
r²SCAN+rVV10 gap: 4.133 eV
r²SCAN+rVV10 direct gap: 4.137 eV
gap in the hybrid: 7.779 eV
mean inverse hole mass: 0.06 per electron mass
mean inverse electron mass: 0.02 per electron mass

Polymorph S6, which is taken as one ordered structure:
volume: 12.60 Å³/atom
r²SCAN+rVV10 gap: 3.971 eV
r²SCAN+rVV10 direct gap: 4.003 eV
gap in the hybrid: 7.701 eV
mean inverse hole mass: 0.05 per electron mass
mean inverse electron mass: 0.06 per electron mass

Polymorph S7, which is taken as one ordered structure:
volume: 12.87 Å³/atom
r²SCAN+rVV10 gap: 4.244 eV
r²SCAN+rVV10 direct gap: 4.247 eV
gap in the hybrid: 8.186 eV
mean inverse hole mass: 0.14 per electron mass
mean inverse electron mass: 0.02 per electron mass

Polymorph S8, which is taken as one ordered structure:
volume: 12.85 Å³/atom
r²SCAN+rVV10 gap: 4.213 eV
r²SCAN+rVV10 direct gap: 4.215 eV
gap in the hybrid: 8.177 eV
mean inverse hole mass: 0.14 per electron mass
mean inverse electron mass: 0.04 per electron mass

Polymorph S11, which is taken as one ordered structure:
volume: 12.85 Å³/atom
r²SCAN+rVV10 gap: 4.533 eV
r²SCAN+rVV10 direct gap: 4.558 eV
gap in the hybrid: 8.354 eV
mean inverse hole mass: 0.14 per electron mass
mean inverse electron mass: 0.06 per electron mass

Polymorph S9, which is taken as one ordered structure:
volume: 12.86 Å³/atom
r²SCAN+rVV10 gap: 4.598 eV
r²SCAN+rVV10 direct gap: 4.621 eV
gap in the hybrid: 8.463 eV
mean inverse hole mass: 0.14 per electron mass
mean inverse electron mass: 0.06 per electron mass

Polymorph S15, which is taken as one ordered structure:
volume: 12.84 Å³/atom
r²SCAN+rVV10 gap: 4.382 eV
r²SCAN+rVV10 direct gap: 4.396 eV
gap in the hybrid: 8.274 eV
mean inverse hole mass: 0.13 per electron mass
mean inverse electron mass: 0.05 per electron mass

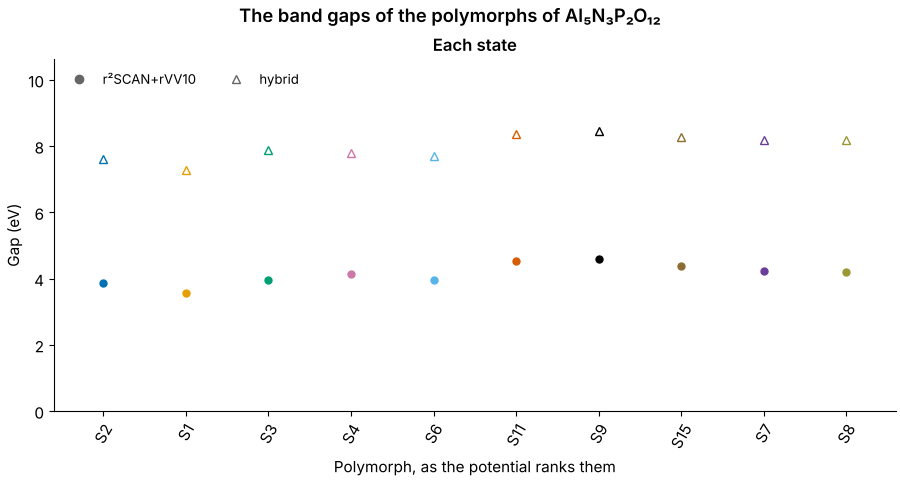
The gaps of each polymorph's states that have DFT, with the hybrid's as triangles; in r²SCAN+rVV10 S2 has 3.88 eV.

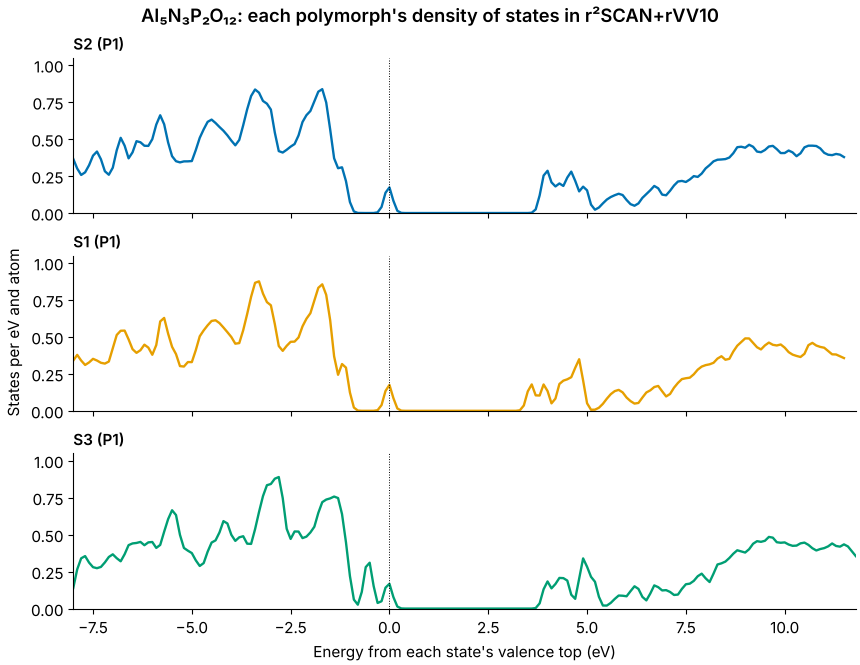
The density of states of S2, S1 and S3, the lowest 3 polymorphs in the potential at 300 K that have DFT. Each state's valence top is put at 0, and each is smeared by 0.1 eV.
